# Field gradients at the nuclei: HfMo3F22, polymorph S2

The nominal charges in HfMo3F22 are Hf +4, Mo +6 and F -1.

A nucleus with a spin above 1/2 isn't spherical, so its energy depends on its direction in the gradient of the electric field at its site. That gradient is a traceless tensor, zero at a cubic site, and comes mostly from the atom's own p and d electrons close to the nucleus. It is therefore a sensitive mark of how a site is bonded. Its principal values are ordered so that |Vxx| ≤ |Vyy| ≤ |Vzz|, and it is described by Vzz and the asymmetry η = |Vxx − Vyy|/|Vzz|. The sign of Vzz means little where η is near 1.

VASP finds the tensor from the all-electron density that the PAW method rebuilds inside each atom. The structures are held as they were relaxed in r²SCAN+rVV10, and the dispersion term, which hardly touches the density, is left out here. Each run is made in r²SCAN and again in LAK, a meta-GGA of another design, and the difference is the error bar. Each functional has its own zero of total energy, so the two energies can't be compared. The bar shows how far a value hangs on the functional, and leaves out the error of the structure, vibrations and spin–orbit coupling. Like atoms' values are averaged. A gradient under 0.005×10²¹ V/m² is within the numerical noise, and gets no η or coupling.

The coupling C_Q = eQVzz/h sets the levels of H = h C_Q [3Iz² − I(I + 1) + η(Ix² − Iy²)]/(4I(2I − 1)), whose transitions in no magnetic field are the lines of quadrupole resonance. Nuclear constants, which are inputs: ⁹⁵Mo, spin 5/2, Q = -22 mb; ¹⁷⁷Hf, spin 7/2, Q = 3370 mb. The usual NMR nuclei of F have no quadrupole moment, so their gradients split no NMR line.

Polymorph S2 has the space group P-1 and 52 atoms in its cell.

For reference, MoF6 and HfF4 are relaxed in the same way and put through the same calculation. They made up the lowest mixture of competing phases at 0 K in the learned potential of the structure search. DFT may favour another mixture, so a sample that split could hold other phases, with other spectra.

## HfMo3F22, polymorph S2

Within 0.02 Å its space group is P-1, and its cell of 52 atoms has these vectors in Å, which fix x, y and z: a₁ = (5.0084, -0.0030, -0.0099); a₂ = (-0.0155, 12.1814, 0.0102); a₃ = (-0.0670, -4.5340, 11.5421). Each atom's number in VASP's tables for this cell (a supercell has its own), its site and its fractional coordinates are:

```
  1 F1    0.47446 0.45793 0.66168
  2 F2    0.12259 0.48443 0.38559
  3 F3    0.01866 0.62616 0.08248
  4 F4    0.45989 0.00146 0.39772
  5 F5    0.96764 0.89271 0.44380
  6 F6    0.67630 0.48280 0.88922
  7 F7    0.98544 0.78983 0.97830
  8 F8    0.61960 0.75057 0.25246
  9 F9    0.17484 0.29699 0.48136
 10 F10   0.65652 0.93916 0.17848
 11 F10   0.48319 0.08641 0.83134
 12 F11   0.14896 0.03758 0.10560
 13 F7    0.15361 0.23559 0.03132
 14 F12   0.52049 0.35600 0.21722
 15 F13   0.97014 0.18809 0.80274
 16 F14   0.11962 0.93904 0.65709
 17 F15   0.17141 0.75080 0.75157
 18 F16   0.67254 0.85801 0.69903
 19 F17   0.66661 0.31294 0.96795
 20 F3    0.12072 0.39944 0.92713
 21 F9    0.96498 0.72892 0.52836
 22 F18   0.51422 0.81407 0.48970
 23 F8    0.51996 0.27480 0.75711
 24 F19   0.96805 0.35178 0.71565
 25 F4    0.67921 0.02431 0.61201
 26 F20   0.64877 0.11118 0.06904
 27 F6    0.46299 0.54260 0.12026
 28 F19   0.17149 0.67380 0.29397
 29 F14   0.01969 0.08693 0.35264
 30 F16   0.46714 0.16779 0.31077
 31 F17   0.47310 0.71252 0.04164
 32 F13   0.16981 0.83745 0.20679
 33 F5    0.17169 0.13318 0.56596
 34 F18   0.62511 0.21175 0.52008
 35 F21   0.17848 0.57946 0.83187
 36 F12   0.61879 0.66956 0.79264
 37 F15   0.96825 0.27486 0.25826
 38 F22   0.67448 0.40222 0.42951
 39 F2    0.01754 0.54131 0.62348
 40 F22   0.46558 0.62396 0.58035
 41 F21   0.96006 0.44582 0.17729
 42 F1    0.66580 0.56783 0.34773
 43 F11   0.99034 0.98783 0.90408
 44 F20   0.49046 0.91426 0.94064
 45 Mo1   0.81895 0.87638 0.57164
 46 Mo2   0.82025 0.33505 0.84324
 47 Mo1   0.32042 0.14944 0.43811
 48 Mo2   0.31928 0.69041 0.16632
 49 Mo3   0.32030 0.60384 0.70700
 50 Mo3   0.81934 0.42180 0.30252
 51 Hf1   0.31927 0.08722 0.96793
 52 Hf1   0.81995 0.93823 0.04175
```

| Site | Atoms in the cell | Neighbours (within 1.2 times either atom's nearest, as they are or scaled by covalent radii, with no atom but hydrogen between; a cation among anions lists only those) |
| --- | --- | --- |
| F1 | 2 | 1 Mo at 1.83 Å |
| F2 | 2 | 1 Mo at 1.83 Å |
| F3 | 2 | 1 Mo at 1.83 Å |
| F4 | 2 | 1 Mo at 1.83 Å |
| F5 | 2 | 1 Mo at 1.83 Å |
| F6 | 2 | 1 Mo at 1.83 Å |
| F7 | 2 | 1 Hf at 1.88 Å |
| F8 | 2 | 1 Mo at 1.83 Å |
| F9 | 2 | 1 Mo at 1.83 Å |
| F10 | 2 | 1 Hf at 1.88 Å |
| F11 | 2 | 2 Hf at 2.02–2.19 Å |
| F12 | 2 | 1 Mo at 1.83 Å |
| F13 | 2 | 1 Mo at 1.84 Å |
| F14 | 2 | 1 Mo at 1.83 Å |
| F15 | 2 | 1 Mo at 1.83 Å |
| F16 | 2 | 1 Mo at 1.83 Å |
| F17 | 2 | 1 Mo at 1.84 Å |
| F18 | 2 | 1 Mo at 1.83 Å |
| F19 | 2 | 1 Mo at 1.83 Å |
| F20 | 2 | 2 Hf at 2.02–2.19 Å |
| F21 | 2 | 1 Mo at 1.83 Å |
| F22 | 2 | 1 Mo at 1.83 Å |
| Mo1 | 2 | 6 F at 1.83–1.83 Å |
| Mo2 | 2 | 6 F at 1.83–1.84 Å |
| Mo3 | 2 | 6 F at 1.83 Å |
| Hf1 | 2 | 6 F at 1.88–2.19 Å |

The main run is in r²SCAN, on a 5×2×2 mesh of k-points. Its settings, its last cycles and its gradients are:

```
ENCUT = 600
LASPH = True
EDIFF = 1.0399999999999999e-05
ISMEAR = 0
SIGMA = 0.03
METAGGA = R2SCAN
LEFG = True

       N       E                     dE             d eps       ncg     rms          rms(c)
DAV:   8    -0.545684085458E+03    0.52281E-03   -0.13809E-03  9560   0.232E-01    0.322E-01
DAV:   9    -0.545684049402E+03    0.36056E-04   -0.10023E-04  7648   0.522E-02    0.229E-01
DAV:  10    -0.545684040556E+03    0.88459E-05   -0.83589E-06  3896   0.249E-02
   1 F= -.54568404E+03 E0= -.54568404E+03  d E =-.108138E-55

Electric field gradients (V/A^2)
---------------------------------------------------------------------
 ion       V_xx      V_yy      V_zz      V_xy      V_xz      V_yz
---------------------------------------------------------------------
   1      -9.092    27.589   -18.497   -23.446    -2.566    17.644
   2      21.588   -18.421    -3.167    10.810    27.706     9.135
   3      23.177   -23.848     0.671    11.183    26.228     4.478
   4     -11.054    27.744   -16.691   -22.574    -7.085    14.243
   5      -8.618   -11.773    20.391    15.211   -18.444   -23.403
   6     -13.743    29.640   -15.897   -25.259   -10.461    10.259
   7       0.516     8.349    -8.865   -11.887     0.509    10.683
   8      23.073   -16.954    -6.119     8.997    27.174    11.399
   9     -12.220    30.554   -18.334   -22.244    -3.956    14.373
  10       0.308   -10.086     9.778     8.895    -7.681    -9.474
  11       0.310   -10.063     9.753     8.955    -7.718    -9.490
  12      18.945   -10.573    -8.372    41.153    -0.632   -13.305
  13       0.525     8.330    -8.855   -11.877     0.539    10.642
  14      24.205   -19.980    -4.225    11.277    26.814     7.612
  15     -12.987    30.345   -17.358   -26.426    -3.889    15.982
  16      24.611   -20.678    -3.934    11.345    26.601     6.607
  17     -11.289    26.709   -15.420   -24.562   -10.220    14.108
  18     -12.346    -7.364    19.710    10.343   -24.061   -22.001
  19     -12.216    -8.588    20.803    16.824   -21.416   -24.601
  20      23.190   -23.814     0.625    11.201    26.271     4.529
  21     -12.109    30.456   -18.348   -22.273    -3.873    14.382
  22      22.244   -20.041    -2.203     9.646    28.032     7.401
  23      23.028   -16.964    -6.064     9.046    27.140    11.377
  24     -12.934    -2.483    15.417    11.448   -25.643   -23.192
  25     -11.045    27.701   -16.656   -22.665    -7.196    14.231
  26      18.921     3.771   -22.693   -30.477    27.630     1.834
  27     -13.807    29.719   -15.912   -25.172   -10.431    10.214
  28     -12.991    -2.372    15.363    11.404   -25.689   -23.129
  29      24.577   -20.675    -3.902    11.366    26.539     6.611
  30     -12.319    -7.411    19.731    10.348   -24.045   -21.995
  31     -12.204    -8.683    20.887    16.865   -21.371   -24.610
  32     -13.045    30.394   -17.349   -26.447    -3.909    16.068
  33      -8.554   -11.740    20.295    15.175   -18.492   -23.371
  34      22.279   -20.041    -2.238     9.574    28.077     7.403
  35     -11.171    -7.494    18.664    11.492   -20.697   -22.676
  36      24.041   -20.183    -3.858    11.340    26.862     7.402
  37     -11.447    26.770   -15.323   -24.419   -10.247    14.037
  38     -10.583    -7.118    17.700    13.984   -18.383   -24.273
  39      21.505   -18.309    -3.196    10.555    27.767     9.278
  40     -10.437    -7.007    17.445    14.105   -18.568   -24.246
  41     -11.207    -7.659    18.866    11.398   -20.798   -22.596
  42      -8.952    27.677   -18.724   -23.545    -2.404    17.649
  43      18.921   -10.598    -8.323    41.181    -0.678   -13.320
  44      18.867     3.770   -22.638   -30.468    27.628     1.788
  45      -0.391    -4.399     4.790     1.170    -0.715     1.807
  46     -10.847     4.761     6.086    -1.377    -4.864     1.131
  47      -0.196    -4.591     4.788     0.956    -0.770     1.773
  48     -10.831     4.781     6.051    -1.460    -4.902     1.086
  49      -0.567    -1.782     2.349    -1.111     1.033     4.914
  50      -0.335    -1.869     2.204    -1.214     0.978     4.886
  51     -28.003    36.593    -8.591    49.837   123.538   -19.589
  52     -26.776    36.957   -10.182    50.292   123.007   -19.875
```

For an error bar it is repeated in LAK, on a 5×2×2 mesh of k-points. Its settings, its last cycles and its gradients are:

```
ENCUT = 600
LASPH = True
EDIFF = 1.0399999999999999e-05
ISMEAR = 0
SIGMA = 0.03
METAGGA = LAK
LEFG = True

       N       E                     dE             d eps       ncg     rms          rms(c)
DAV:   6    -0.332649473276E+02    0.18504E-03   -0.30460E-03  9368   0.256E-01    0.545E-01
DAV:   7    -0.332648693017E+02    0.78026E-04   -0.42124E-04  9240   0.127E-01    0.119E-01
DAV:   8    -0.332648756818E+02   -0.63801E-05   -0.10070E-04  8520   0.963E-02
   1 F= -.33264876E+02 E0= -.33264876E+02  d E =-.581456E-56

Electric field gradients (V/A^2)
---------------------------------------------------------------------
 ion       V_xx      V_yy      V_zz      V_xy      V_xz      V_yz
---------------------------------------------------------------------
   1      -9.317    27.664   -18.347   -23.378    -2.469    17.548
   2      21.446   -18.445    -3.001    10.753    27.576     9.151
   3      23.234   -23.978     0.744    11.165    26.166     4.605
   4     -11.164    27.845   -16.681   -22.556    -7.039    14.247
   5      -8.677   -11.631    20.308    15.217   -18.419   -23.307
   6     -13.896    29.689   -15.793   -25.312   -10.438    10.163
   7       1.277     6.071    -7.349   -10.378     1.279     9.281
   8      23.082   -17.096    -5.986     8.981    27.101    11.483
   9     -12.388    30.594   -18.206   -22.118    -3.831    14.269
  10       1.226    -9.265     8.038     8.301    -6.074    -7.517
  11       1.080    -9.170     8.090     8.382    -6.125    -7.524
  12      17.610    -8.420    -9.190    39.130    -1.396   -12.525
  13       1.373     6.011    -7.384   -10.362     1.311     9.242
  14      24.167   -19.975    -4.192    11.196    26.633     7.643
  15     -13.108    30.230   -17.122   -26.262    -3.810    15.899
  16      24.516   -20.657    -3.859    11.270    26.426     6.617
  17     -11.347    26.663   -15.315   -24.484   -10.164    14.008
  18     -12.399    -7.252    19.651    10.298   -23.944   -21.919
  19     -12.298    -8.483    20.781    16.717   -21.208   -24.425
  20      23.202   -23.924     0.722    11.185    26.219     4.662
  21     -12.216    30.467   -18.251   -22.167    -3.741    14.282
  22      22.129   -20.089    -2.040     9.558    27.913     7.414
  23      23.078   -17.119    -5.959     9.029    27.060    11.456
  24     -12.983    -2.402    15.385    11.490   -25.673   -23.198
  25     -11.232    27.837   -16.605   -22.640    -7.167    14.230
  26      17.569     3.766   -21.334   -29.519    25.683     0.295
  27     -13.903    29.742   -15.839   -25.246   -10.398    10.122
  28     -13.064    -2.279    15.343    11.436   -25.704   -23.143
  29      24.531   -20.689    -3.842    11.306    26.360     6.618
  30     -12.341    -7.318    19.659    10.319   -23.938   -21.909
  31     -12.343    -8.553    20.896    16.758   -21.182   -24.435
  32     -13.152    30.266   -17.114   -26.262    -3.815    15.988
  33      -8.648   -11.583    20.230    15.174   -18.460   -23.279
  34      22.137   -20.074    -2.064     9.490    27.985     7.414
  35     -11.346    -7.418    18.764    11.490   -20.631   -22.708
  36      23.958   -20.157    -3.800    11.270    26.676     7.435
  37     -11.510    26.721   -15.211   -24.366   -10.192    13.940
  38     -10.700    -6.955    17.655    13.965   -18.327   -24.203
  39      21.410   -18.356    -3.054    10.498    27.615     9.294
  40     -10.476    -6.879    17.354    14.096   -18.520   -24.175
  41     -11.304    -7.623    18.926    11.400   -20.724   -22.625
  42      -9.088    27.711   -18.624   -23.471    -2.290    17.556
  43      17.591    -8.454    -9.137    39.173    -1.419   -12.549
  44      17.513     3.761   -21.273   -29.510    25.714     0.246
  45      -0.527    -4.244     4.771     1.112    -0.711     1.719
  46     -10.588     4.671     5.917    -1.354    -4.768     0.975
  47      -0.386    -4.268     4.654     0.868    -0.770     1.750
  48     -10.666     4.653     6.013    -1.441    -4.801     0.957
  49      -0.633    -1.618     2.251    -1.083     0.964     4.633
  50      -0.419    -1.499     1.918    -1.164     0.919     4.688
  51     -30.250    40.864   -10.614    52.245   129.540   -22.402
  52     -28.943    41.163   -12.220    52.710   128.997   -22.772
```

At Hf1, atom 51 of the table, the tensor's principal values are 43.97, 111.19 and -155.17 V/Å². As 1 V/Å² is 10²⁰ V/m², Vzz = -15.517×10²¹ V/m², and η = |4.397 − (11.119)|/15.517 = 0.43. Its coupling is C_Q = eQVzz/h = 0.02418 × (3370) × (-15.517) = -1264.423 MHz.

| Site | Atoms | Vzz (10²¹ V/m²) | η |
| --- | --- | --- | --- |
| F1 | 2 | +4.375 ± 0.009 | 0.25 ± <0.01 |
| F2 | 2 | +4.275 ± 0.018 | 0.09 ± <0.01 |
| F3 | 2 | +4.259 ± 0.001 | 0.24 ± <0.01 |
| F4 | 2 | +4.242 ± 0.005 | 0.03 ± <0.01 |
| F5 | 2 | +4.330 ± 0.011 | 0.23 ± <0.01 |
| F6 | 2 | +4.435 ± 0.002 | 0.27 ± <0.01 |
| F7 | 2 | +1.953 ± 0.330 | 0.67 ± 0.14 |
| F8 | 2 | +4.243 ± 0.001 | 0.24 ± <0.01 |
| F9 | 2 | +4.353 ± 0.014 | 0.09 ± <0.01 |
| F10 | 2 | +1.954 ± 0.331 | 0.66 ± 0.14 |
| F11 | 2 | +4.910 ± 0.196 | 0.74 ± 0.06 |
| F12 | 2 | +4.325 ± 0.021 | 0.07 ± <0.01 |
| F13 | 2 | +4.694 ± 0.028 | 0.16 ± <0.01 |
| F14 | 2 | +4.319 ± 0.020 | 0.08 ± <0.01 |
| F15 | 2 | +4.370 ± 0.015 | 0.15 ± <0.01 |
| F16 | 2 | +4.406 ± 0.018 | 0.15 ± <0.01 |
| F17 | 2 | +4.706 ± 0.030 | 0.16 ± <0.01 |
| F18 | 2 | +4.295 ± 0.016 | 0.06 ± <0.01 |
| F19 | 2 | +4.464 ± 0.003 | 0.27 ± <0.01 |
| F20 | 2 | +4.911 ± 0.197 | 0.74 ± 0.06 |
| F21 | 2 | +4.228 ± 0.002 | 0.03 ± <0.01 |
| F22 | 2 | +4.253 ± 0.011 | 0.10 ± <0.01 |
| Mo1 | 2 | +0.518 ± 0.008 | 0.98 ± 0.07 |
| Mo2 | 2 | -1.222 ± 0.024 | 0.31 ± 0.01 |
| Mo3 | 2 | +0.560 ± 0.031 | 0.96 ± <0.01 |
| Hf1 | 2 | -15.517 ± 0.911 | 0.43 ± 0.03 |

| Site | Nucleus | C_Q (MHz) | Lines with no applied or hyperfine field (MHz) |
| --- | --- | --- | --- |
| Mo1 | ⁹⁵Mo | -0.275 ± 0.004 | 0.072, 0.073 |
| Mo2 | ⁹⁵Mo | +0.650 ± 0.013 | 0.107, 0.191 |
| Mo3 | ⁹⁵Mo | -0.298 ± 0.017 | 0.077, 0.079 |
| Hf1 | ¹⁷⁷Hf | -1264.4 ± 74.3 | 137.5, 168.9, 265.7 |

## MoF6, a competing phase

Within 0.02 Å its space group is R-3, and its cell of 7 atoms has these vectors in Å, which fix x, y and z: a₁ = (-4.8948, 0.0000, 0.0000); a₂ = (2.4474, -4.2390, 0.0000); a₃ = (2.4474, 1.4130, 4.5011). Each atom's number in VASP's tables for this cell (a supercell has its own), its site and its fractional coordinates are:

```
  1 F1    0.53761 0.61689 0.76550
  2 F1    0.14861 0.92072 0.76550
  3 F1    0.15523 0.77211 0.23450
  4 F1    0.85139 0.07928 0.23450
  5 F1    0.46239 0.38311 0.23450
  6 F1    0.84477 0.22789 0.76550
  7 Mo1   0.00000 0.00000 0.00000
```

| Site | Atoms in the cell | Neighbours (within 1.2 times either atom's nearest, as they are or scaled by covalent radii, with no atom but hydrogen between; a cation among anions lists only those) |
| --- | --- | --- |
| F1 | 6 | 1 Mo at 1.83 Å |
| Mo1 | 1 | 6 F at 1.83 Å |

The main run is in r²SCAN, on a 7×6×5 mesh of k-points. Its settings, its last cycles and its gradients are:

```
ENCUT = 600
LASPH = True
EDIFF = 1.4e-06
ISMEAR = 0
SIGMA = 0.03
METAGGA = R2SCAN
LEFG = True

       N       E                     dE             d eps       ncg     rms          rms(c)
DAV:   6    -0.643284716343E+02    0.29754E-05   -0.33713E-05 12261   0.112E-01    0.174E-02
DAV:   7    -0.643284752488E+02   -0.36145E-05   -0.40214E-06  8037   0.232E-02    0.732E-03
DAV:   8    -0.643284758414E+02   -0.59254E-06   -0.69151E-07  5161   0.143E-02
   1 F= -.64328476E+02 E0= -.64328476E+02  d E =-.105412E-46

Electric field gradients (V/A^2)
---------------------------------------------------------------------
 ion       V_xx      V_yy      V_zz      V_xy      V_xz      V_yz
---------------------------------------------------------------------
   1     -11.277    11.641    -0.364    19.151   -14.505   -25.791
   2      22.508   -22.147    -0.361     0.358    29.585     0.329
   3     -10.659    11.019    -0.360   -19.507   -15.085    25.457
   4      22.508   -22.147    -0.361     0.358    29.585     0.329
   5     -11.277    11.641    -0.364    19.151   -14.505   -25.791
   6     -10.659    11.019    -0.360   -19.507   -15.085    25.457
   7      -1.160    -1.159     2.319    -0.001     0.002     0.002
```

For an error bar it is repeated in LAK, on a 7×6×5 mesh of k-points. Its settings, its last cycles and its gradients are:

```
ENCUT = 600
LASPH = True
EDIFF = 1.4e-06
ISMEAR = 0
SIGMA = 0.03
METAGGA = LAK
LEFG = True

       N       E                     dE             d eps       ncg     rms          rms(c)
DAV:   8    -0.125158382469E+02   -0.17605E-04   -0.35596E-06  7556   0.227E-02    0.225E-03
DAV:   9    -0.125158401048E+02   -0.18579E-05   -0.49232E-07  4639   0.122E-02    0.110E-03
DAV:  10    -0.125158406419E+02   -0.53711E-06   -0.23521E-07  4565   0.694E-03
   1 F= -.12515841E+02 E0= -.12515841E+02  d E =-.325653E-29

Electric field gradients (V/A^2)
---------------------------------------------------------------------
 ion       V_xx      V_yy      V_zz      V_xy      V_xz      V_yz
---------------------------------------------------------------------
   1     -11.334    11.664    -0.330    19.166   -14.423   -25.763
   2      22.522   -22.194    -0.329     0.384    29.520     0.389
   3     -10.672    11.000    -0.328   -19.546   -15.103    25.371
   4      22.522   -22.194    -0.329     0.384    29.520     0.389
   5     -11.334    11.664    -0.330    19.166   -14.423   -25.763
   6     -10.672    11.000    -0.328   -19.546   -15.103    25.371
   7      -1.069    -1.070     2.139    -0.002     0.003     0.003
```

At Mo1, atom 7 of the table, the tensor's principal values are -1.16, -1.16 and 2.32 V/Å². As 1 V/Å² is 10²⁰ V/m², Vzz = 0.232×10²¹ V/m², and η = |-0.116 − (-0.116)|/0.232 = 0.00. Its coupling is C_Q = eQVzz/h = 0.02418 × (-22) × (0.232) = -0.123 MHz.

| Site | Atoms | Vzz (10²¹ V/m²) | η |
| --- | --- | --- | --- |
| F1 | 6 | +4.279 ± 0.004 | 0.04 ± <0.01 |
| Mo1 | 1 | +0.232 ± 0.018 | 0.00 ± <0.01 |

| Site | Nucleus | C_Q (MHz) | Lines with no applied or hyperfine field (MHz) |
| --- | --- | --- | --- |
| Mo1 | ⁹⁵Mo | -0.123 ± 0.010 | 0.019, 0.037 |

## HfF4, a competing phase

Within 0.02 Å its space group is P42/m, and its cell of 40 atoms has these vectors in Å, which fix x, y and z: a₁ = (0.0000, 0.0000, 7.6378); a₂ = (7.8188, 0.0000, 0.0000); a₃ = (0.0000, 7.8188, 0.0000). Each atom's number in VASP's tables for this cell (a supercell has its own), its site and its fractional coordinates are:

```
  1 F1    0.50000 0.32976 0.70898
  2 F2    0.19137 0.55981 0.28860
  3 F3    0.78953 0.93839 0.79737
  4 F2    0.80863 0.44019 0.71140
  5 F3    0.71046 0.20263 0.93839
  6 F2    0.30863 0.71140 0.55981
  7 F4    0.30038 0.50000 0.00000
  8 F3    0.28953 0.79737 0.06161
  9 F5    0.00000 0.33530 0.03730
 10 F3    0.21047 0.93839 0.79737
 11 F4    0.19962 0.00000 0.50000
 12 F3    0.21047 0.06161 0.20263
 13 F3    0.71046 0.79737 0.06161
 14 F4    0.80038 0.00000 0.50000
 15 F5    0.00000 0.66470 0.96270
 16 F2    0.30863 0.28860 0.44019
 17 F3    0.28953 0.20263 0.93839
 18 F2    0.19137 0.44019 0.71140
 19 F6    0.00000 0.81792 0.30335
 20 F5    0.50000 0.03730 0.66470
 21 F1    0.00000 0.29102 0.32976
 22 F5    0.50000 0.96270 0.33530
 23 F6    0.50000 0.69665 0.81792
 24 F3    0.78953 0.06161 0.20263
 25 F6    0.00000 0.18208 0.69665
 26 F2    0.69137 0.71140 0.55981
 27 F1    0.00000 0.70898 0.67024
 28 F4    0.69962 0.50000 0.00000
 29 F2    0.69137 0.28860 0.44019
 30 F6    0.50000 0.30335 0.18208
 31 F2    0.80863 0.55981 0.28860
 32 F1    0.50000 0.67024 0.29102
 33 Hf1   0.23024 0.68084 0.81742
 34 Hf1   0.76976 0.31916 0.18258
 35 Hf1   0.76976 0.68084 0.81742
 36 Hf1   0.26976 0.18258 0.68084
 37 Hf1   0.23024 0.31916 0.18258
 38 Hf1   0.26976 0.81742 0.31916
 39 Hf1   0.73024 0.81742 0.31916
 40 Hf1   0.73024 0.18258 0.68084
```

| Site | Atoms in the cell | Neighbours (within 1.2 times either atom's nearest, as they are or scaled by covalent radii, with no atom but hydrogen between; a cation among anions lists only those) |
| --- | --- | --- |
| F1 | 4 | 2 Hf at 2.11 Å; 3 F at 2.31–2.51 Å |
| F2 | 8 | 2 Hf at 2.08–2.11 Å; 2 F at 2.45–2.51 Å |
| F3 | 8 | 2 Hf at 2.03–2.16 Å; 3 F at 2.38–2.42 Å |
| F4 | 4 | 2 Hf at 2.08 Å; 4 F at 2.38–2.45 Å |
| F5 | 4 | 2 Hf at 2.10 Å; 1 F at 2.31 Å |
| F6 | 4 | 2 Hf at 2.06 Å |
| Hf1 | 8 | 8 F at 2.03–2.16 Å |

The main run is in r²SCAN, on a 3×3×3 mesh of k-points. Its settings, its last cycles and its gradients are:

```
ENCUT = 600
LASPH = True
EDIFF = 8e-06
ISMEAR = 0
SIGMA = 0.03
METAGGA = R2SCAN
LEFG = True

       N       E                     dE             d eps       ncg     rms          rms(c)
DAV:   7    -0.646801432389E+03    0.54282E-04   -0.12615E-05  1904   0.310E-02    0.331E-01
DAV:   8    -0.646801445243E+03   -0.12854E-04   -0.70331E-06  1824   0.231E-02    0.940E-02
DAV:   9    -0.646801440207E+03    0.50359E-05   -0.32042E-06  1704   0.117E-02
   1 F= -.64680144E+03 E0= -.64680144E+03  d E =-.300241E-38

Electric field gradients (V/A^2)
---------------------------------------------------------------------
 ion       V_xx      V_yy      V_zz      V_xy      V_xz      V_yz
---------------------------------------------------------------------
   1     -12.738   -57.901    70.639    10.877    -0.000    -0.000
   2      93.066   -49.022   -44.044    43.512    11.941     5.356
   3      96.041   -65.020   -31.021   -40.897    -7.334    21.607
   4      93.066   -49.022   -44.044    43.512    11.941     5.356
   5     -65.020    96.041   -31.021    40.897    21.607     7.334
   6     -49.022    93.066   -44.044   -43.512     5.356   -11.941
   7       4.893    22.245   -27.138   -98.040    -0.000    -0.000
   8     -65.020    96.041   -31.021    40.897    21.607     7.334
   9     -36.473   -27.511    63.985     1.358    -0.000     0.000
  10      96.041   -65.020   -31.021   -40.897     7.334   -21.607
  11      22.245     4.893   -27.138    98.040     0.000     0.000
  12      96.041   -65.020   -31.021   -40.897    -7.334    21.607
  13     -65.020    96.041   -31.021    40.897   -21.607    -7.334
  14      22.245     4.893   -27.138    98.040    -0.000     0.000
  15     -36.473   -27.511    63.985     1.358     0.000    -0.000
  16     -49.022    93.066   -44.044   -43.512    -5.356    11.941
  17     -65.020    96.041   -31.021    40.897   -21.607    -7.334
  18      93.066   -49.022   -44.044    43.512   -11.941    -5.356
  19     -76.724   -29.282   106.007   -10.050     0.000     0.000
  20     -27.511   -36.473    63.985    -1.358    -0.000    -0.000
  21     -57.901   -12.738    70.639   -10.877     0.000    -0.000
  22     -27.511   -36.473    63.985    -1.358     0.000    -0.000
  23     -29.282   -76.724   106.007    10.050    -0.000     0.000
  24      96.041   -65.020   -31.021   -40.897     7.334   -21.607
  25     -76.724   -29.282   106.007   -10.050    -0.000     0.000
  26     -49.022    93.066   -44.044   -43.512    -5.356    11.941
  27     -57.901   -12.738    70.639   -10.877    -0.000     0.000
  28       4.893    22.245   -27.138   -98.040     0.000     0.000
  29     -49.022    93.066   -44.044   -43.512     5.356   -11.941
  30     -29.282   -76.724   106.007    10.050     0.000    -0.000
  31      93.066   -49.022   -44.044    43.512   -11.941    -5.356
  32     -12.738   -57.901    70.639    10.877     0.000    -0.000
  33     -44.147     9.825    34.322    58.283     2.680   -53.209
  34     -44.147     9.825    34.322    58.283     2.680   -53.209
  35     -44.147     9.825    34.322    58.283    -2.680    53.209
  36       9.825   -44.147    34.322   -58.283   -53.209    -2.680
  37     -44.147     9.825    34.322    58.283    -2.680    53.209
  38       9.825   -44.147    34.322   -58.283    53.209     2.680
  39       9.825   -44.147    34.322   -58.283   -53.209    -2.680
  40       9.825   -44.147    34.322   -58.283    53.209     2.680
```

For an error bar it is repeated in LAK, on a 3×3×3 mesh of k-points. Its settings, its last cycles and its gradients are:

```
ENCUT = 600
LASPH = True
EDIFF = 8e-06
ISMEAR = 0
SIGMA = 0.03
METAGGA = LAK
LEFG = True

       N       E                     dE             d eps       ncg     rms          rms(c)
DAV:   7     0.158484629759E+03   -0.11251E-03   -0.74284E-05  2816   0.444E-02    0.311E-01
DAV:   8     0.158484585424E+03   -0.44335E-04   -0.23342E-04  3368   0.762E-02    0.250E-01
DAV:   9     0.158484588379E+03    0.29555E-05   -0.71596E-06  1816   0.213E-02
   1 F= 0.15848459E+03 E0= 0.15848459E+03  d E =-.167074E-66

Electric field gradients (V/A^2)
---------------------------------------------------------------------
 ion       V_xx      V_yy      V_zz      V_xy      V_xz      V_yz
---------------------------------------------------------------------
   1     -11.921   -54.375    66.295    10.046    -0.000    -0.000
   2      87.554   -46.413   -41.141    41.372    10.727     5.493
   3      90.558   -63.295   -27.264   -38.599    -6.521    21.273
   4      87.554   -46.413   -41.141    41.372    10.727     5.493
   5     -63.295    90.558   -27.264    38.599    21.273     6.521
   6     -46.413    87.554   -41.141   -41.372     5.493   -10.727
   7       2.888    21.024   -23.912   -93.633    -0.000    -0.000
   8     -63.295    90.558   -27.264    38.599    21.273     6.521
   9     -32.887   -27.215    60.102     1.854    -0.000     0.000
  10      90.558   -63.295   -27.264   -38.599     6.521   -21.273
  11      21.024     2.888   -23.912    93.633     0.000     0.000
  12      90.558   -63.295   -27.264   -38.599    -6.521    21.273
  13     -63.295    90.558   -27.264    38.599   -21.273    -6.521
  14      21.024     2.888   -23.912    93.633    -0.000     0.000
  15     -32.887   -27.215    60.102     1.854     0.000    -0.000
  16     -46.413    87.554   -41.141   -41.372    -5.493    10.727
  17     -63.295    90.558   -27.264    38.599   -21.273    -6.521
  18      87.554   -46.413   -41.141    41.372   -10.727    -5.493
  19     -74.002   -25.631    99.633   -10.540     0.000     0.000
  20     -27.215   -32.887    60.102    -1.854    -0.000    -0.000
  21     -54.375   -11.921    66.295   -10.046     0.000    -0.000
  22     -27.215   -32.887    60.102    -1.854     0.000    -0.000
  23     -25.631   -74.002    99.633    10.540    -0.000     0.000
  24      90.558   -63.295   -27.264   -38.599     6.521   -21.273
  25     -74.002   -25.631    99.633   -10.540    -0.000     0.000
  26     -46.413    87.554   -41.141   -41.372    -5.493    10.727
  27     -54.375   -11.921    66.295   -10.046    -0.000     0.000
  28       2.888    21.024   -23.912   -93.633     0.000     0.000
  29     -46.413    87.554   -41.141   -41.372     5.493   -10.727
  30     -25.631   -74.002    99.633    10.540     0.000     0.000
  31      87.554   -46.413   -41.141    41.372   -10.727    -5.493
  32     -11.921   -54.375    66.295    10.046     0.000    -0.000
  33     -46.264     9.794    36.471    62.147     3.362   -57.140
  34     -46.264     9.794    36.471    62.147     3.362   -57.140
  35     -46.264     9.794    36.471    62.147    -3.362    57.140
  36       9.794   -46.264    36.471   -62.147   -57.140    -3.362
  37     -46.264     9.794    36.471    62.147    -3.362    57.140
  38       9.794   -46.264    36.471   -62.147    57.140     3.362
  39       9.794   -46.264    36.471   -62.147   -57.140    -3.362
  40       9.794   -46.264    36.471   -62.147    57.140     3.362
```

At Hf1, atom 33 of the table, the tensor's principal values are 2.96, 87.07 and -90.03 V/Å². As 1 V/Å² is 10²⁰ V/m², Vzz = -9.003×10²¹ V/m², and η = |0.296 − (8.707)|/9.003 = 0.93. Its coupling is C_Q = eQVzz/h = 0.02418 × (3370) × (-9.003) = -733.580 MHz.

| Site | Atoms | Vzz (10²¹ V/m²) | η |
| --- | --- | --- | --- |
| F1 | 4 | +7.064 ± 0.434 | 0.71 ± <0.01 |
| F2 | 8 | +10.645 ± 0.616 | 0.16 ± 0.01 |
| F3 | 8 | +10.692 ± 0.622 | 0.54 ± 0.04 |
| F4 | 4 | +11.199 ± 0.597 | 0.52 ± 0.03 |
| F5 | 4 | +6.399 ± 0.388 | 0.15 ± 0.03 |
| F6 | 4 | +10.601 ± 0.637 | 0.49 ± 0.04 |
| Hf1 | 8 | -9.003 ± 0.608 | 0.93 ± 0.01 |

| Site | Nucleus | C_Q (MHz) | Lines with no applied or hyperfine field (MHz) |
| --- | --- | --- | --- |
| Hf1 | ¹⁷⁷Hf | -733.6 ± 49.6 | 133.4, 97.4, 142.4 |

## Pictures

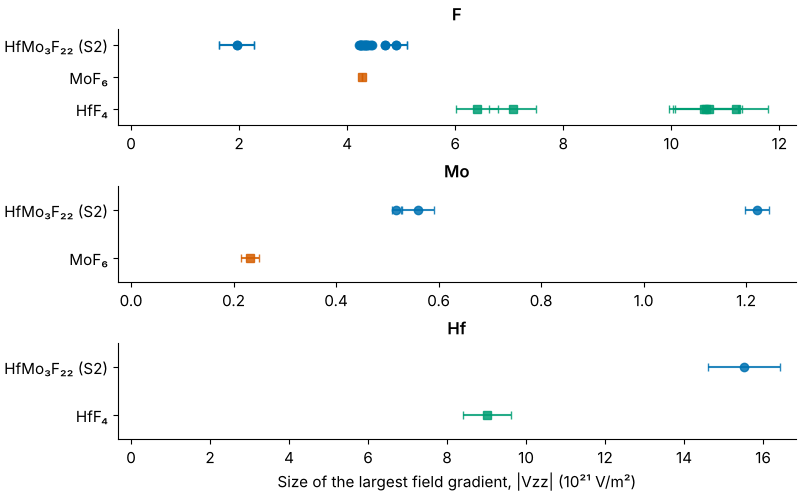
The size of the largest principal field gradient, |Vzz|, at each site of HfMo3F22 (S2), as circles, and of its competing phases, as squares, in VASP's r²SCAN. A bar is the change to LAK. Each element has its own scale.

## Wall times

Each is the whole time from the start to the converged result. Like runs can differ several times over from one machine to another.

```
VASP, r²SCAN, field gradients, HfMo3F22 (S2), 52 atoms, 600 eV, 5×2×2 k-points: 20.4 min on 16 virtual CPU cores (AMD EPYC)
VASP, LAK, field gradients, HfMo3F22 (S2), 52 atoms, 600 eV, 5×2×2 k-points: 18.9 min on 16 virtual CPU cores (AMD EPYC)
VASP, r²SCAN, field gradients, MoF6, 7 atoms, 600 eV, 7×6×5 k-points: 0.82 min on 16 virtual CPU cores (AMD EPYC)
VASP, LAK, field gradients, MoF6, 7 atoms, 600 eV, 7×6×5 k-points: 1.3 min on 16 virtual CPU cores (AMD EPYC)
VASP, r²SCAN, field gradients, HfF4, 40 atoms, 600 eV, 3×3×3 k-points: 4.1 min on 16 virtual CPU cores (AMD EPYC)
VASP, LAK, field gradients, HfF4, 40 atoms, 600 eV, 3×3×3 k-points: 4.0 min on 16 virtual CPU cores (AMD EPYC)
```
